# The electronic properties of each polymorph of Li4MgN2O8

The nominal charges in Li4MgN2O8 are Li +1, Mg +2, N +5 and O -2. A search with a learned interatomic potential found its low states, of which a few were chosen to stand for the rest. The states were relaxed in DFT (VASP 6.6.1, r²SCAN+rVV10, PAW, a cutoff of 600 eV, no spin-orbit coupling and no U), keeping their symmetry. They were picked by the potential's energies, as the lowest states of the close polymorphs and of some unlike ones, with samples of the orderings, so some low states are left out. The relaxations used a coarser k-mesh than the final energies and bands. A structure is given by its space group, its conventional cell in Å and degrees, and one atom of each site, with its Wyckoff position and fractional coordinates. Wave vectors and meshes refer to the primitive cell that was calculated, which isn't always the one printed. An atom's neighbours are those within 1.2 times the distance of its nearest, with each distance scaled by the two atoms' covalent radii, and any within the sum of those radii.

The states, with their space group (at a looser tolerance than in the listed structures), their energy in meV per atom above the lowest in DFT and in the learned potential, their volume in Å³/atom, and their r²SCAN+rVV10 gap in eV:
F1-1 (one ordering of polymorph F1), P-1: 0.0, 0.0, 9.45, 1.93 (5.11 in the hybrid)
F1-4 (an ordering of polymorph F1), P1: +1.2, +1.1, 9.46, 1.72 (4.86 in the hybrid)
F1-12 (an ordering of polymorph F1), P1: +3.1, +3.4, 9.42, 1.76 (4.92 in the hybrid), not fully relaxed
F1-20 (an ordering of polymorph F1), P1: +5.3, +5.7, 9.42, 1.54 (4.66 in the hybrid)
S40 (an ordered state), P1: +11.0, +7.6, 9.84, 1.59 (4.73 in the hybrid)
S51 (an ordered state), P1: +12.1, +9.3, 9.77, 1.38 (4.52 in the hybrid)
S47 (an ordered state), P1: +12.5, +9.1, 9.83, 1.53 (4.67 in the hybrid)
S43 (an ordered state), P-1: +12.6, +8.7, 9.83, 1.38 (4.50 in the hybrid)
S45 (an ordered state), P1: +13.0, +8.8, 9.93, 1.60 (4.78 in the hybrid)
S54 (an ordered state), P1: +13.1, +9.6, 9.85, 1.55 (4.65 in the hybrid)
S53 (an ordered state), P21: +13.7, +9.5, 9.82, 1.40 (4.51 in the hybrid)
S64 (an ordered state), P1: +14.8, +11.1, 9.86, 1.56 (4.70 in the hybrid)
S222 (an ordered state), P1: +30.6, +21.2, 10.92, 2.47 (5.79 in the hybrid)
S229 (an ordered state), P1: +31.6, +21.6, 11.02, 2.28 (5.61 in the hybrid)
S631 (an ordered state), P2/c: +39.6, +32.3, 10.66, 1.09 (4.27 in the hybrid)
S539 (an ordered state), P212121: +40.8, +30.5, 11.08, 2.18 (5.49 in the hybrid)
F1-SQS (a special quasirandom structure of polymorph F1), P1: +50.5, +50.3, 9.72, 0.83 (3.80 in the hybrid)
The hybrid's share of exact exchange is 1/ε∞. For S40, S539, S631, F1-12, F1-4, F1-20, S222, S43, S47, S229, S51, S64, S45, S53 and S54 it was taken from another low structure's ε∞. Any other ordering takes its framework's.

The polymorphs in DFT, with the static energy of the lowest state calculated for each, in meV per atom above the lowest of all and then against the competing mixture:
F1: 0.0, +56.5
S40: +11.0, +67.5
S51: +12.1, +68.5
S47: +12.5, +69.0
S43: +12.6, +69.1
S45: +13.0, +69.5
S54: +13.1, +69.5
S53: +13.7, +70.2
S64: +14.8, +71.3
S222: +30.6, +87.1
S229: +31.6, +88.1
S631: +39.6, +96.1
S539: +40.8, +97.3
Of the potential's leading polymorphs, S57 has no DFT result.
In static DFT Li4MgN2O8 lies 56.5 meV/atom above Li2O, MgO and LiNO3, which are DFT's lowest mixture of the solids that the potential put in a mixture at any temperature. With the potential's free energies shifted by DFT, the lowest polymorph with DFT and its free energy above the products in meV per atom are F1 at +53.9 at 100 K, F1 at +51.1 at 300 K, F1 at +48.6 at 450 K, F1 at +46.0 at 600 K and F1 at +88.7 at 900 K. On that basis, at 100, 300, 450 and 600 K Li4MgN2O8 is unstable, and would split into Li2O, LiNO3 and MgO; at 900 K it is unstable, and would split into Li2O, MgO, N2 gas and O2 gas.

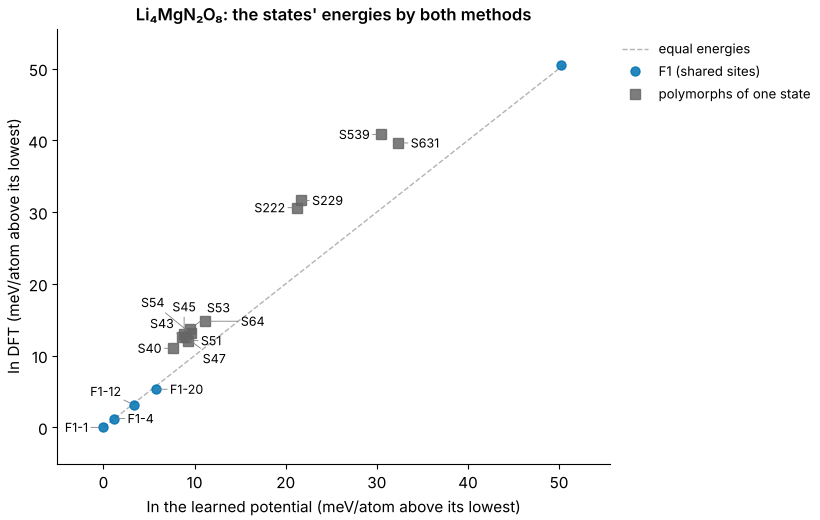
The static energies of the 17 states calculated in r²SCAN+rVV10 against the learned potential's, by polymorph. Both put F1-1 lowest. After a common shift the two differ by 3.4 meV/atom, as a root mean square.

## Each polymorph's properties

Each polymorph has its own properties, averaged over its own orderings and no others. An ordering's share is the potential's, for all the orderings that it stands for, times the Boltzmann factor of what DFT changes in the energy of its cell. Where one ordering's DFT energy is rough, its polymorph keeps the potential's shares, and DFT moves no weight. An error of 1 meV per atom in a large cell is several kT, so DFT's shares can fall on one ordering by chance, and the average under the potential's own shares follows in brackets. The spread is that over the orderings. The polymorphs' properties are for static structures, with no thermal expansion and no shift of the gap by vibrations.

Polymorph F1 at 100 K: F1-1 100%. That is 1.0 effective orderings, and DFT moved under 0.05% of the weight.
volume: 9.45 Å³/atom, spread 0.00 (9.45)
r²SCAN+rVV10 gap: 1.934 eV, spread 0.004 (1.933)
r²SCAN+rVV10 direct gap: 1.934 eV, spread 0.004 (1.933)
gap in the hybrid: 5.115 eV, spread 0.005 (5.115)
mean inverse hole mass: 0.34 per electron mass, spread 0.00 (0.34)
mean inverse electron mass: 0.12 per electron mass, spread 0.00 (0.12)
framework's ε∞: 2.82

Polymorph F1 at 200 K: F1-1 97%, F1-4 2.9%. That is 1.1 effective orderings, and DFT moved 1.2% of the weight.
volume: 9.45 Å³/atom, spread 0.00 (9.45)
r²SCAN+rVV10 gap: 1.927 eV, spread 0.036 (1.925)
r²SCAN+rVV10 direct gap: 1.927 eV, spread 0.036 (1.925)
gap in the hybrid: 5.107 eV, spread 0.043 (5.104)
mean inverse hole mass: 0.34 per electron mass, spread 0.00 (0.34)
mean inverse electron mass: 0.12 per electron mass, spread 0.00 (0.12)
framework's ε∞: 2.82

Polymorph F1 at 300 K: F1-1 88%, F1-4 11%. That is 1.3 effective orderings, and DFT moved 2.7% of the weight.
volume: 9.45 Å³/atom, spread 0.00 (9.46)
r²SCAN+rVV10 gap: 1.908 eV, spread 0.069 (1.903)
r²SCAN+rVV10 direct gap: 1.908 eV, spread 0.069 (1.903)
gap in the hybrid: 5.084 eV, spread 0.082 (5.078)
mean inverse hole mass: 0.34 per electron mass, spread 0.01 (0.34)
mean inverse electron mass: 0.12 per electron mass, spread 0.00 (0.12)
framework's ε∞: 2.82, over 88% of the weight

Polymorph F1 at 450 K: F1-1 69%, F1-4 24%, F1-12 6.8%. That is 1.8 effective orderings, and DFT moved 3.6% of the weight.
volume: 9.45 Å³/atom, spread 0.01 (9.45)
r²SCAN+rVV10 gap: 1.871 eV, spread 0.095 (1.867)
r²SCAN+rVV10 direct gap: 1.871 eV, spread 0.095 (1.867)
gap in the hybrid: 5.041 eV, spread 0.112 (5.036)
mean inverse hole mass: 0.34 per electron mass, spread 0.01 (0.34)
mean inverse electron mass: 0.12 per electron mass, spread 0.00 (0.12)
framework's ε∞: 2.82, over 69% of the weight

Polymorph F1 at 600 K: F1-1 53%, F1-4 30%, F1-12 16%. That is 2.5 effective orderings, and DFT moved 3.8% of the weight.
volume: 9.45 Å³/atom, spread 0.02 (9.45)
r²SCAN+rVV10 gap: 1.841 eV, spread 0.101 (1.839)
r²SCAN+rVV10 direct gap: 1.841 eV, spread 0.101 (1.839)
gap in the hybrid: 5.005 eV, spread 0.119 (5.003)
mean inverse hole mass: 0.34 per electron mass, spread 0.02 (0.34)
mean inverse electron mass: 0.12 per electron mass, spread 0.01 (0.12)
framework's ε∞: 2.82, over 53% of the weight

Polymorph F1 at 750 K: F1-1 42%, F1-4 32%, F1-12 26%. That is 2.9 effective orderings, and DFT moved 4.5% of the weight.
volume: 9.45 Å³/atom, spread 0.02 (9.45)
r²SCAN+rVV10 gap: 1.819 eV, spread 0.100 (1.819)
r²SCAN+rVV10 direct gap: 1.819 eV, spread 0.100 (1.819)
gap in the hybrid: 4.981 eV, spread 0.117 (4.980)
mean inverse hole mass: 0.34 per electron mass, spread 0.02 (0.34)
mean inverse electron mass: 0.12 per electron mass, spread 0.01 (0.12)
framework's ε∞: 2.82, over 42% of the weight

Polymorph F1 at 900 K: F1-1 34%, F1-12 34%, F1-4 31%, F1-20 1.3%. That is 3.1 effective orderings, and DFT moved 4.7% of the weight.
volume: 9.44 Å³/atom, spread 0.02 (9.45)
r²SCAN+rVV10 gap: 1.805 eV, spread 0.097 (1.805)
r²SCAN+rVV10 direct gap: 1.805 eV, spread 0.097 (1.806)
gap in the hybrid: 4.963 eV, spread 0.114 (4.964)
mean inverse hole mass: 0.33 per electron mass, spread 0.02 (0.33)
mean inverse electron mass: 0.12 per electron mass, spread 0.01 (0.12)
framework's ε∞: 2.82, over 34% of the weight

Polymorph F1 at 1050 K: F1-12 39%, F1-4 30%, F1-1 28%, F1-20 2.1%. That is 3.1 effective orderings, and DFT moved 4.4% of the weight.
volume: 9.44 Å³/atom, spread 0.02 (9.44)
r²SCAN+rVV10 gap: 1.794 eV, spread 0.095 (1.795)
r²SCAN+rVV10 direct gap: 1.794 eV, spread 0.095 (1.795)
gap in the hybrid: 4.951 eV, spread 0.111 (4.952)
mean inverse hole mass: 0.33 per electron mass, spread 0.02 (0.33)
mean inverse electron mass: 0.11 per electron mass, spread 0.01 (0.11)
framework's ε∞: 2.82, over 28% of the weight

Polymorph F1 at 1200 K: F1-12 44%, F1-4 29%, F1-1 24%, F1-20 3.1%. That is 3.0 effective orderings, and DFT moved 4.1% of the weight.
volume: 9.44 Å³/atom, spread 0.02 (9.44)
r²SCAN+rVV10 gap: 1.786 eV, spread 0.093 (1.787)
r²SCAN+rVV10 direct gap: 1.786 eV, spread 0.093 (1.787)
gap in the hybrid: 4.941 eV, spread 0.109 (4.943)
mean inverse hole mass: 0.33 per electron mass, spread 0.02 (0.33)
mean inverse electron mass: 0.11 per electron mass, spread 0.01 (0.11)
framework's ε∞: 2.82, over 24% of the weight

Polymorph F1 at 1500 K: F1-12 49%, F1-4 26%, F1-1 19%, F1-20 5.8%. That is 2.9 effective orderings, and DFT moved 3.4% of the weight.
volume: 9.44 Å³/atom, spread 0.02 (9.44)
r²SCAN+rVV10 gap: 1.772 eV, spread 0.094 (1.774)
r²SCAN+rVV10 direct gap: 1.772 eV, spread 0.094 (1.774)
gap in the hybrid: 4.925 eV, spread 0.110 (4.927)
mean inverse hole mass: 0.32 per electron mass, spread 0.02 (0.33)
mean inverse electron mass: 0.11 per electron mass, spread 0.01 (0.11)
framework's ε∞: 2.82, over 19% of the weight

Polymorph F1 at 1800 K: F1-12 51%, F1-4 24%, F1-1 16%, F1-20 10%. That is 2.9 effective orderings, and DFT moved 2.9% of the weight.
volume: 9.43 Å³/atom, spread 0.02 (9.43)
r²SCAN+rVV10 gap: 1.758 eV, spread 0.099 (1.761)
r²SCAN+rVV10 direct gap: 1.758 eV, spread 0.099 (1.761)
gap in the hybrid: 4.909 eV, spread 0.116 (4.912)
mean inverse hole mass: 0.32 per electron mass, spread 0.02 (0.32)
mean inverse electron mass: 0.11 per electron mass, spread 0.01 (0.11)
framework's ε∞: 2.82, over 16% of the weight

Polymorph S40, which is taken as one ordered structure:
volume: 9.84 Å³/atom
r²SCAN+rVV10 gap: 1.585 eV
r²SCAN+rVV10 direct gap: 1.619 eV
gap in the hybrid: 4.734 eV
mean inverse hole mass: 0.41 per electron mass
mean inverse electron mass: 0.06 per electron mass

Polymorph S51, which is taken as one ordered structure:
volume: 9.77 Å³/atom
r²SCAN+rVV10 gap: 1.382 eV
r²SCAN+rVV10 direct gap: 1.458 eV
gap in the hybrid: 4.522 eV
mean inverse hole mass: 0.42 per electron mass
mean inverse electron mass: 0.14 per electron mass

Polymorph S47, which is taken as one ordered structure:
volume: 9.83 Å³/atom
r²SCAN+rVV10 gap: 1.526 eV
r²SCAN+rVV10 direct gap: 1.546 eV
gap in the hybrid: 4.673 eV
mean inverse hole mass: 0.24 per electron mass
mean inverse electron mass: 0.07 per electron mass

Polymorph S43, which is taken as one ordered structure:
volume: 9.83 Å³/atom
r²SCAN+rVV10 gap: 1.378 eV
r²SCAN+rVV10 direct gap: 1.440 eV
gap in the hybrid: 4.504 eV
mean inverse hole mass: 0.55 per electron mass
mean inverse electron mass: 0.09 per electron mass

Polymorph S45, which is taken as one ordered structure:
volume: 9.93 Å³/atom
r²SCAN+rVV10 gap: 1.601 eV
r²SCAN+rVV10 direct gap: 1.765 eV
gap in the hybrid: 4.783 eV
mean inverse hole mass: 0.41 per electron mass
mean inverse electron mass: 0.12 per electron mass

Polymorph S54, which is taken as one ordered structure:
volume: 9.85 Å³/atom
r²SCAN+rVV10 gap: 1.546 eV
r²SCAN+rVV10 direct gap: 1.563 eV
gap in the hybrid: 4.648 eV
mean inverse hole mass: 0.42 per electron mass
mean inverse electron mass: 0.07 per electron mass

Polymorph S53, which is taken as one ordered structure:
volume: 9.82 Å³/atom
r²SCAN+rVV10 gap: 1.399 eV
r²SCAN+rVV10 direct gap: 1.449 eV
gap in the hybrid: 4.508 eV
mean inverse hole mass: 0.58 per electron mass
mean inverse electron mass: 0.10 per electron mass

Polymorph S64, which is taken as one ordered structure:
volume: 9.86 Å³/atom
r²SCAN+rVV10 gap: 1.556 eV
r²SCAN+rVV10 direct gap: 1.607 eV
gap in the hybrid: 4.697 eV
mean inverse hole mass: 0.41 per electron mass
mean inverse electron mass: 0.06 per electron mass

Polymorph S222, which is taken as one ordered structure:
volume: 10.92 Å³/atom
r²SCAN+rVV10 gap: 2.469 eV
r²SCAN+rVV10 direct gap: 2.655 eV
gap in the hybrid: 5.790 eV
mean inverse hole mass: 0.30 per electron mass
mean inverse electron mass: 0.07 per electron mass

Polymorph S229, which is taken as one ordered structure:
volume: 11.02 Å³/atom
r²SCAN+rVV10 gap: 2.280 eV
r²SCAN+rVV10 direct gap: 2.349 eV
gap in the hybrid: 5.606 eV
mean inverse hole mass: 0.28 per electron mass
mean inverse electron mass: 0.06 per electron mass

Polymorph S631, which is taken as one ordered structure:
volume: 10.66 Å³/atom
r²SCAN+rVV10 gap: 1.095 eV
r²SCAN+rVV10 direct gap: 1.116 eV
gap in the hybrid: 4.269 eV
mean inverse hole mass: 0.21 per electron mass
mean inverse electron mass: 0.10 per electron mass

Polymorph S539, which is taken as one ordered structure:
volume: 11.08 Å³/atom
r²SCAN+rVV10 gap: 2.182 eV
r²SCAN+rVV10 direct gap: 2.277 eV
gap in the hybrid: 5.486 eV
mean inverse hole mass: 0.57 per electron mass
mean inverse electron mass: 0.20 per electron mass

The average r²SCAN+rVV10 gap of polymorph F1 at 300 K, as each ordering's share times its value:
F1-1: 0.8774 × 1.934 = 1.6966
F1-4: 0.1131 × 1.719 = 0.1944
F1-12: 0.0094 × 1.764 = 0.0166
The sum is 1.9077 over shares of 0.9999, which gives 1.908 eV.

The average r²SCAN+rVV10 gap of polymorph F1 at 900 K, as each ordering's share times its value:
F1-1: 0.3397 × 1.934 = 0.6569
F1-12: 0.3351 × 1.764 = 0.5911
F1-4: 0.3121 × 1.719 = 0.5365
F1-20: 0.0131 × 1.541 = 0.0202
The sum is 1.8046 over shares of 1.0000, which gives 1.805 eV.

The mean density of states of polymorph F1 at 300 K, per eV and atom, every 0.2 eV from -8 eV, with each ordering's valence top or Fermi level at 0:
0.00 0.00 0.00 0.00 0.00 0.00 0.00 0.00 0.00 0.00 0.00 0.00 0.00 0.00 0.01 0.10 0.51 0.58 0.39 0.55 0.54 0.59 0.76 0.77 0.41 0.13 0.05 0.29 0.60 0.60 0.55 0.30 0.25 0.25 0.23 0.23 0.30 0.62 0.62 0.36 0.06 0.00 0.00 0.00 0.00 0.00 0.00 0.00 0.00 0.05 0.31 0.56 0.37 0.04 0.00 0.00 0.00 0.00 0.00 0.00 0.00 0.00 0.00 0.00 0.00 0.00 0.00 0.01 0.02 0.03 0.05 0.04 0.06 0.11 0.12 0.13 0.22 0.27 0.19 0.13 0.16 0.21 0.20 0.20 0.22 0.25 0.34 0.30 0.29 0.26 0.29 0.29 0.27 0.28 0.30 0.38 0.38 0.38 0.34 0.32 0.32 0.39 0.41 0.40 0.37

The mean density of states of polymorph F1 at 900 K, per eV and atom, every 0.2 eV from -8 eV, with each ordering's valence top or Fermi level at 0:
0.00 0.00 0.00 0.00 0.00 0.00 0.00 0.00 0.00 0.00 0.00 0.00 0.00 0.00 0.04 0.29 0.59 0.47 0.48 0.54 0.57 0.64 0.77 0.63 0.29 0.12 0.17 0.40 0.58 0.58 0.43 0.25 0.24 0.29 0.23 0.27 0.43 0.55 0.47 0.29 0.07 0.00 0.00 0.00 0.00 0.00 0.00 0.00 0.02 0.17 0.42 0.51 0.21 0.02 0.00 0.00 0.00 0.00 0.00 0.00 0.00 0.00 0.00 0.00 0.00 0.00 0.00 0.02 0.03 0.04 0.04 0.05 0.09 0.11 0.13 0.19 0.23 0.24 0.16 0.14 0.18 0.21 0.20 0.22 0.23 0.29 0.31 0.30 0.27 0.27 0.30 0.29 0.28 0.29 0.33 0.38 0.39 0.37 0.32 0.31 0.36 0.39 0.39 0.40

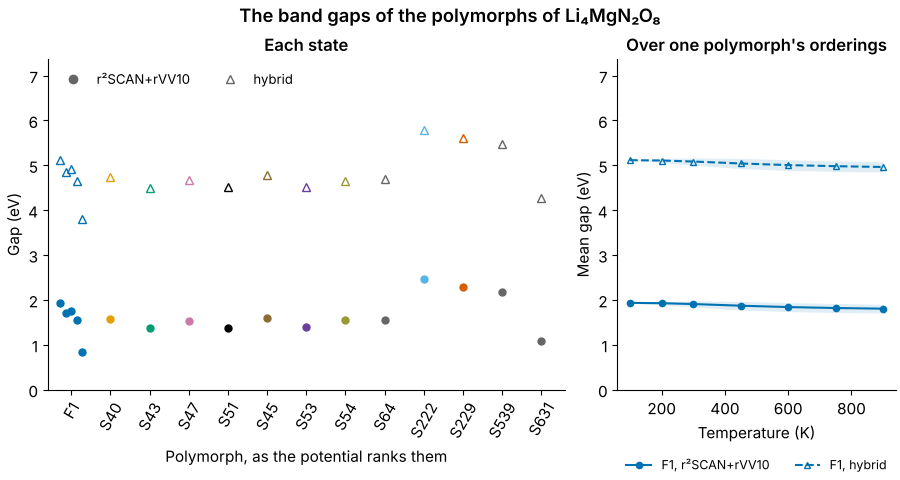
Left, the gaps of each polymorph's states that have DFT, with the hybrid's as triangles; in r²SCAN+rVV10 F1 has 0.83 to 1.93 eV, counting the cell that began quasirandom. Right, each polymorph with shared sites averaged over its own static orderings alone, with their spread shaded. In r²SCAN+rVV10 F1 has 1.91 eV at 300 K and 1.80 at 900 K.

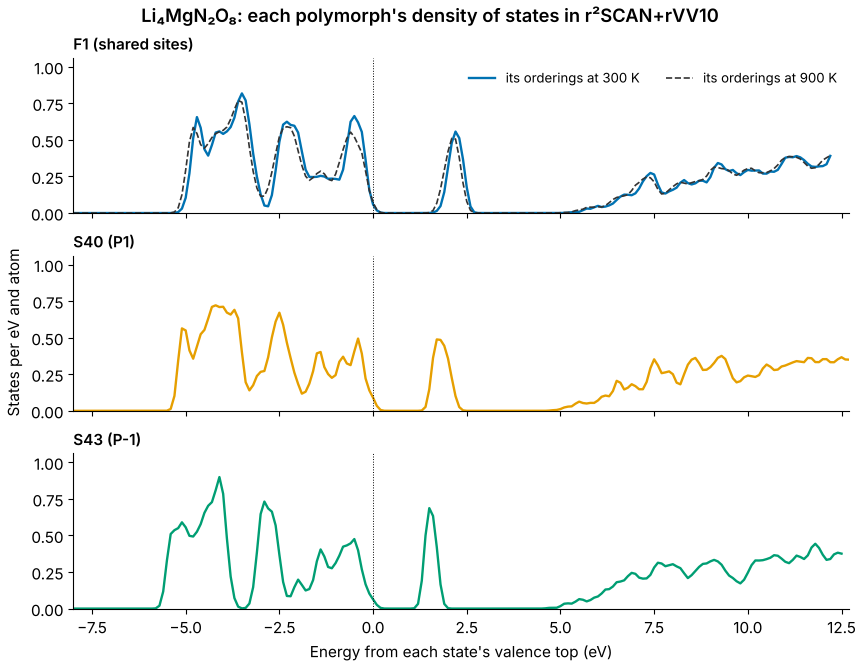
The density of states of F1, S40 and S43, the lowest 3 polymorphs in the potential at 300 K that have DFT. F1 is averaged over its own static orderings, as weighted at 300 and 900 K. Each state's valence top is put at 0, and each is smeared by 0.1 eV.
